# The melt: density, structure, diffusion and viscosity: GdTc4Pt12, polymorph F1

GdTc4Pt12 is treated as an alloy, with no charges.

Classical molecular dynamics of the melt in a learned interatomic potential, with diffusion from mean squared displacements and viscosity from the Green–Kubo relation. A melt has no memory of a polymorph, so this holds for the composition. The box holds 272 atoms for 82 ps, so the melt cannot part into two liquids or lose a gas as a real one might, and diffusion in so small a box is somewhat too slow. The nuclei are classical, and the potential has no explicit electrons.

A box of 272 atoms was melted at 2865 K and drawn out into a cube. Copies were run at 1.05, 1.2 and 1.35 times 2340 K, from which a slab of polymorph F1 showed signs of melting beside its melt in the runs on the crystal. The melting point may lie well below that. Each settled for 12 ps and was measured for 20 ps at zero pressure, and then ran for 50 ps at its mean volume with a weak thermostat. The time step was 3 fs.

A run is left out if it swelled to over 2.5 times the volume of the crystal at rest, as when something boils off, or if its volume drifted steadily by over 6% from the first three tenths of the measured stretch to the last three. So is any run hotter than one that swelled.

| T (K) | Volume over the crystal's | Drift (%) | Kept |
| --- | --- | --- | --- |
| 2460 | 1.16 ± 0.01 | -0.5 | yes |
| 2810 | 1.19 ± 0.01 | 0.6 | yes |
| 3160 | 1.21 ± 0.01 | -0.7 | yes |

## Density and heat capacity

The enthalpy is measured from the crystal at rest, whose volume is 15.37 Å³ per atom. Errors are from five blocks, and are doubled, since a melt's blocks are correlated. The density is 1.66054 × 169.993/V, where 169.993 is the mean atomic mass.

| T set (K) | T found (K) | Enthalpy (meV/atom) | V (Å³/atom) | Density (g/cm³) |
| --- | --- | --- | --- | --- |
| 2460 | 2448 | 969.8 ± 13.9 | 17.85 ± 0.05 | 15.810 ± 0.045 |
| 2810 | 2852 | 1117.3 ± 9.0 | 18.29 ± 0.03 | 15.438 ± 0.023 |
| 3160 | 3170 | 1214.2 ± 34.5 | 18.57 ± 0.11 | 15.203 ± 0.090 |

A melt that is still settling, or boiling, shows a drift. These are successive tenths of each measured stretch, as the enthalpy and V.

| Tenth | 2460 K | 2810 K | 3160 K |
| --- | --- | --- | --- |
| 1 | 1002.4, 17.98 | 1113.1, 18.21 | 1264.7, 18.78 |
| 2 | 969.6, 17.88 | 1112.7, 18.29 | 1278.0, 18.75 |
| 3 | 975.7, 17.90 | 1123.4, 18.20 | 1206.9, 18.50 |
| 4 | 945.7, 17.79 | 1144.6, 18.34 | 1226.1, 18.65 |
| 5 | 977.3, 17.88 | 1112.2, 18.32 | 1191.9, 18.52 |
| 6 | 968.7, 17.85 | 1124.6, 18.27 | 1159.7, 18.38 |
| 7 | 944.6, 17.76 | 1098.0, 18.20 | 1185.7, 18.47 |
| 8 | 951.1, 17.79 | 1117.8, 18.37 | 1177.5, 18.48 |
| 9 | 976.0, 17.85 | 1103.6, 18.28 | 1219.9, 18.58 |
| 10 | 986.7, 17.87 | 1123.0, 18.38 | 1231.6, 18.57 |

A straight line's slope is Σ (T − T̄) y / Σ (T − T̄)², with the temperatures found, and its error is from the points' errors or their scatter, whichever is larger. With y = ln V the expansion is 14.26/261875 = 54 ± 9 × 10⁻⁶/K, and with y the enthalpy the heat capacity is 88956/261875 = 0.3397 meV/K per atom, or 3.94 ± 0.58 k.

## Structure

g(r) is the density of one element's atoms at a distance r from another's, over their mean density. It was gathered in steps of 0.05 Å, and is printed in steps of 0.1 Å from the first that isn't empty.

At 2460 K:

| r (Å) | Tc–Tc | Tc–Gd | Tc–Pt | Gd–Gd | Gd–Pt | Pt–Pt |
| --- | --- | --- | --- | --- | --- | --- |
| 1.95 | 0.01 | 0 | 0 | 0 | 0 | 0 |
| 2.05 | 0.19 | 0 | 0 | 0 | 0 | 0 |
| 2.15 | 0.80 | 0 | 0.02 | 0 | 0 | 0 |
| 2.25 | 1.73 | 0 | 0.19 | 0 | 0.01 | 0.06 |
| 2.35 | 2.82 | 0 | 0.75 | 0 | 0.04 | 0.41 |
| 2.45 | 3.47 | 0.01 | 1.65 | 0 | 0.32 | 1.28 |
| 2.55 | 3.62 | 0.03 | 2.40 | 0 | 0.84 | 2.25 |
| 2.65 | 3.32 | 0.07 | 2.61 | 0 | 1.53 | 2.72 |
| 2.75 | 2.80 | 0.17 | 2.44 | 0 | 2.18 | 2.56 |
| 2.85 | 2.38 | 0.26 | 2.01 | 0.03 | 2.73 | 2.22 |
| 2.95 | 1.84 | 0.32 | 1.57 | 0.11 | 2.66 | 1.75 |
| 3.05 | 1.53 | 0.51 | 1.23 | 0.10 | 2.68 | 1.35 |
| 3.15 | 1.23 | 0.75 | 0.99 | 0.36 | 2.41 | 1.11 |
| 3.25 | 1.08 | 0.69 | 0.82 | 0.36 | 2.08 | 0.92 |
| 3.35 | 0.87 | 0.79 | 0.70 | 0.72 | 1.75 | 0.79 |
| 3.45 | 0.82 | 0.79 | 0.63 | 0.84 | 1.45 | 0.71 |
| 3.55 | 0.76 | 0.80 | 0.59 | 1.02 | 1.21 | 0.66 |
| 3.65 | 0.69 | 0.74 | 0.59 | 1.10 | 1.10 | 0.65 |
| 3.75 | 0.73 | 0.70 | 0.58 | 1.02 | 0.94 | 0.63 |
| 3.85 | 0.69 | 0.70 | 0.64 | 1.30 | 0.83 | 0.63 |
| 3.95 | 0.79 | 0.63 | 0.64 | 1.07 | 0.76 | 0.65 |
| 4.05 | 0.82 | 0.64 | 0.69 | 1.09 | 0.69 | 0.70 |
| 4.15 | 0.86 | 0.62 | 0.75 | 1.09 | 0.69 | 0.74 |
| 4.25 | 0.96 | 0.64 | 0.81 | 0.88 | 0.66 | 0.80 |
| 4.35 | 1.05 | 0.64 | 0.89 | 0.89 | 0.64 | 0.86 |
| 4.45 | 1.17 | 0.74 | 0.97 | 0.80 | 0.68 | 0.93 |
| 4.55 | 1.25 | 0.73 | 1.10 | 0.73 | 0.71 | 1.00 |
| 4.65 | 1.26 | 0.88 | 1.15 | 0.85 | 0.73 | 1.07 |
| 4.75 | 1.24 | 0.85 | 1.19 | 1.13 | 0.90 | 1.11 |
| 4.85 | 1.30 | 0.96 | 1.21 | 1.05 | 0.93 | 1.20 |
| 4.95 | 1.35 | 1.06 | 1.23 | 1.25 | 1.06 | 1.20 |
| 5.05 | 1.23 | 1.04 | 1.23 | 1.37 | 1.06 | 1.23 |
| 5.15 | 1.22 | 1.17 | 1.22 | 1.39 | 1.13 | 1.23 |
| 5.25 | 1.17 | 1.15 | 1.18 | 1.42 | 1.17 | 1.22 |
| 5.35 | 1.11 | 1.13 | 1.13 | 1.28 | 1.17 | 1.18 |
| 5.45 | 1.06 | 1.11 | 1.07 | 1.36 | 1.16 | 1.12 |
| 5.55 | 1.03 | 1.02 | 1.01 | 1.59 | 1.18 | 1.07 |
| 5.65 | 0.97 | 1.14 | 0.97 | 1.72 | 1.14 | 1.01 |
| 5.75 | 0.93 | 1.02 | 0.93 | 1.47 | 1.10 | 0.96 |
| 5.85 | 0.89 | 0.96 | 0.89 | 1.37 | 1.02 | 0.93 |
| 5.95 | 0.88 | 0.98 | 0.88 | 1.31 | 1.01 | 0.90 |

At 2810 K:

| r (Å) | Tc–Tc | Tc–Gd | Tc–Pt | Gd–Gd | Gd–Pt | Pt–Pt |
| --- | --- | --- | --- | --- | --- | --- |
| 1.95 | 0.04 | 0 | 0 | 0 | 0 | 0 |
| 2.05 | 0.24 | 0 | 0 | 0 | 0 | 0 |
| 2.15 | 0.91 | 0 | 0.05 | 0 | 0 | 0 |
| 2.25 | 1.92 | 0 | 0.26 | 0 | 0.02 | 0.08 |
| 2.35 | 2.67 | 0 | 0.87 | 0 | 0.08 | 0.43 |
| 2.45 | 3.04 | 0.01 | 1.75 | 0 | 0.34 | 1.28 |
| 2.55 | 2.99 | 0.02 | 2.37 | 0 | 0.84 | 2.18 |
| 2.65 | 2.83 | 0.13 | 2.63 | 0 | 1.49 | 2.56 |
| 2.75 | 2.34 | 0.25 | 2.42 | 0 | 2.09 | 2.49 |
| 2.85 | 1.91 | 0.37 | 2.04 | 0 | 2.46 | 2.12 |
| 2.95 | 1.60 | 0.55 | 1.61 | 0.03 | 2.60 | 1.71 |
| 3.05 | 1.18 | 0.65 | 1.28 | 0.16 | 2.63 | 1.35 |
| 3.15 | 1.06 | 0.76 | 1.05 | 0.17 | 2.27 | 1.11 |
| 3.25 | 0.87 | 0.80 | 0.88 | 0.46 | 1.99 | 0.94 |
| 3.35 | 0.81 | 0.97 | 0.76 | 0.43 | 1.71 | 0.82 |
| 3.45 | 0.73 | 1.01 | 0.69 | 0.55 | 1.46 | 0.74 |
| 3.55 | 0.71 | 0.92 | 0.65 | 0.71 | 1.25 | 0.67 |
| 3.65 | 0.69 | 0.86 | 0.65 | 0.80 | 1.06 | 0.67 |
| 3.75 | 0.68 | 0.92 | 0.66 | 1.28 | 0.96 | 0.65 |
| 3.85 | 0.69 | 0.81 | 0.65 | 1.05 | 0.88 | 0.65 |
| 3.95 | 0.72 | 0.83 | 0.68 | 1.11 | 0.74 | 0.69 |
| 4.05 | 0.79 | 0.78 | 0.73 | 0.87 | 0.71 | 0.70 |
| 4.15 | 0.82 | 0.71 | 0.79 | 0.82 | 0.67 | 0.76 |
| 4.25 | 0.87 | 0.71 | 0.82 | 0.87 | 0.66 | 0.80 |
| 4.35 | 0.98 | 0.69 | 0.91 | 0.74 | 0.68 | 0.85 |
| 4.45 | 1.04 | 0.78 | 0.99 | 0.76 | 0.75 | 0.90 |
| 4.55 | 1.10 | 0.85 | 1.07 | 0.69 | 0.75 | 0.99 |
| 4.65 | 1.13 | 0.94 | 1.12 | 0.68 | 0.81 | 1.05 |
| 4.75 | 1.11 | 1.06 | 1.17 | 0.74 | 0.84 | 1.12 |
| 4.85 | 1.16 | 1.06 | 1.20 | 0.71 | 0.91 | 1.16 |
| 4.95 | 1.15 | 1.12 | 1.22 | 1.01 | 0.99 | 1.19 |
| 5.05 | 1.15 | 1.24 | 1.21 | 0.97 | 1.05 | 1.21 |
| 5.15 | 1.14 | 1.29 | 1.20 | 1.15 | 1.07 | 1.23 |
| 5.25 | 1.07 | 1.21 | 1.14 | 1.23 | 1.08 | 1.21 |
| 5.35 | 1.02 | 1.22 | 1.13 | 1.38 | 1.14 | 1.16 |
| 5.45 | 0.98 | 1.23 | 1.09 | 1.46 | 1.12 | 1.11 |
| 5.55 | 0.96 | 1.21 | 1.03 | 1.41 | 1.12 | 1.07 |
| 5.65 | 0.95 | 1.18 | 0.98 | 1.31 | 1.11 | 1.02 |
| 5.75 | 0.90 | 1.21 | 0.95 | 1.16 | 1.10 | 0.98 |
| 5.85 | 0.89 | 1.16 | 0.92 | 1.29 | 1.02 | 0.94 |
| 5.95 | 0.83 | 1.10 | 0.90 | 1.21 | 0.98 | 0.91 |

At 3160 K:

| r (Å) | Tc–Tc | Tc–Gd | Tc–Pt | Gd–Gd | Gd–Pt | Pt–Pt |
| --- | --- | --- | --- | --- | --- | --- |
| 1.95 | 0.07 | 0 | 0 | 0 | 0 | 0 |
| 2.05 | 0.44 | 0 | 0.01 | 0 | 0 | 0 |
| 2.15 | 1.05 | 0 | 0.07 | 0 | 0 | 0.01 |
| 2.25 | 2.06 | 0.01 | 0.35 | 0 | 0.01 | 0.13 |
| 2.35 | 2.65 | 0.02 | 0.98 | 0 | 0.12 | 0.59 |
| 2.45 | 2.89 | 0 | 1.77 | 0 | 0.42 | 1.41 |
| 2.55 | 2.89 | 0.02 | 2.38 | 0 | 1.00 | 2.12 |
| 2.65 | 2.70 | 0.14 | 2.40 | 0 | 1.60 | 2.45 |
| 2.75 | 2.13 | 0.28 | 2.24 | 0 | 2.11 | 2.32 |
| 2.85 | 1.86 | 0.38 | 1.92 | 0 | 2.46 | 2.01 |
| 2.95 | 1.51 | 0.51 | 1.57 | 0.08 | 2.40 | 1.65 |
| 3.05 | 1.28 | 0.86 | 1.30 | 0.21 | 2.33 | 1.33 |
| 3.15 | 1.06 | 0.75 | 1.05 | 0.30 | 2.18 | 1.11 |
| 3.25 | 0.90 | 0.77 | 0.88 | 0.40 | 1.85 | 0.97 |
| 3.35 | 0.89 | 0.92 | 0.79 | 0.70 | 1.66 | 0.84 |
| 3.45 | 0.84 | 1.00 | 0.71 | 0.85 | 1.42 | 0.75 |
| 3.55 | 0.77 | 0.89 | 0.69 | 1.08 | 1.25 | 0.73 |
| 3.65 | 0.73 | 0.91 | 0.67 | 0.85 | 1.09 | 0.70 |
| 3.75 | 0.68 | 0.91 | 0.68 | 1.14 | 0.98 | 0.69 |
| 3.85 | 0.75 | 0.76 | 0.69 | 0.95 | 0.86 | 0.71 |
| 3.95 | 0.78 | 0.81 | 0.71 | 1.11 | 0.84 | 0.71 |
| 4.05 | 0.75 | 0.82 | 0.75 | 0.78 | 0.76 | 0.71 |
| 4.15 | 0.82 | 0.76 | 0.80 | 0.83 | 0.72 | 0.76 |
| 4.25 | 0.90 | 0.78 | 0.85 | 0.99 | 0.70 | 0.82 |
| 4.35 | 0.95 | 0.82 | 0.94 | 0.76 | 0.69 | 0.87 |
| 4.45 | 1.02 | 0.83 | 1.00 | 0.96 | 0.76 | 0.93 |
| 4.55 | 1.09 | 0.85 | 1.06 | 0.79 | 0.79 | 0.98 |
| 4.65 | 1.13 | 0.95 | 1.09 | 0.82 | 0.81 | 1.01 |
| 4.75 | 1.17 | 0.95 | 1.13 | 0.94 | 0.85 | 1.09 |
| 4.85 | 1.17 | 1.02 | 1.16 | 0.89 | 0.93 | 1.15 |
| 4.95 | 1.14 | 1.10 | 1.19 | 1.04 | 0.95 | 1.16 |
| 5.05 | 1.16 | 1.12 | 1.19 | 0.98 | 1.03 | 1.19 |
| 5.15 | 1.11 | 1.22 | 1.17 | 1.01 | 1.09 | 1.19 |
| 5.25 | 1.10 | 1.19 | 1.14 | 1.41 | 1.11 | 1.17 |
| 5.35 | 1.05 | 1.13 | 1.10 | 1.22 | 1.08 | 1.15 |
| 5.45 | 1.01 | 1.21 | 1.07 | 1.27 | 1.11 | 1.10 |
| 5.55 | 0.94 | 1.22 | 1.03 | 1.18 | 1.10 | 1.06 |
| 5.65 | 0.93 | 1.14 | 1.00 | 1.41 | 1.07 | 1.04 |
| 5.75 | 0.90 | 1.16 | 0.95 | 1.47 | 1.06 | 0.99 |
| 5.85 | 0.87 | 1.06 | 0.94 | 1.29 | 1.04 | 0.94 |
| 5.95 | 0.91 | 1.02 | 0.92 | 1.30 | 1.02 | 0.94 |

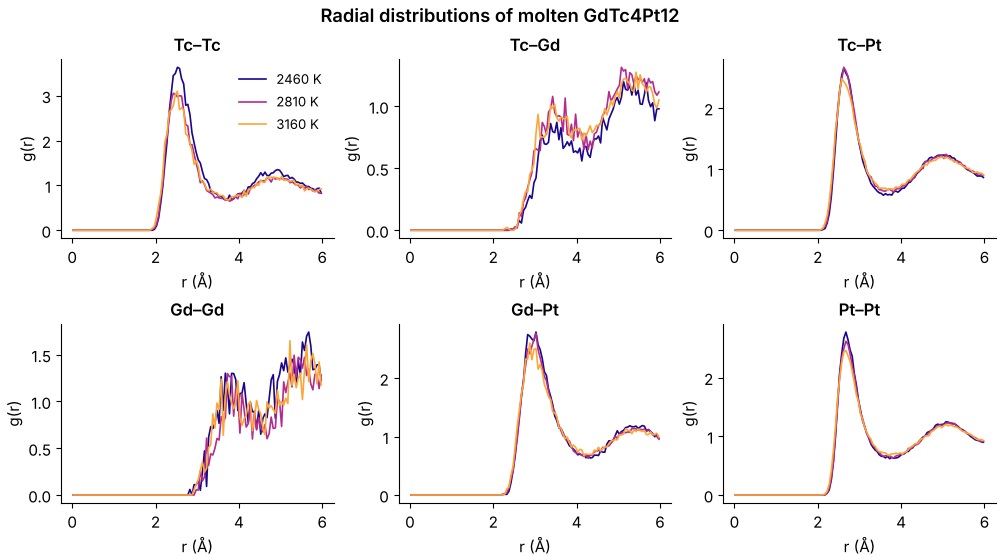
The radial distribution of each pair of elements in molten GdTc4Pt12, at 2460, 2810 and 3160 K.

The number of neighbours is the integral of 4πr²ρ g(r) out to the minimum after the first peak, on the finer steps. A peak under 0.8 doesn't count, and a pair is left out unless g(r), smoothed, then falls to under 1 and under 0.6 of the peak within the range gathered.

| T (K) | Pair | Peak (Å) | Height | Minimum (Å) | Of the second round the first | Of the first round the second |
| --- | --- | --- | --- | --- | --- | --- |
| 2460 | Tc–Tc | 2.53 | 3.6 | 3.75 | 3.87 | 3.87 |
| 2810 | Tc–Tc | 2.43 | 3.1 | 3.80 | 3.41 | 3.41 |
| 3160 | Tc–Tc | 2.53 | 3.1 | 3.75 | 3.30 | 3.30 |
| 2460 | Tc–Pt | 2.62 | 2.7 | 3.70 | 7.85 | 2.62 |
| 2810 | Tc–Pt | 2.62 | 2.7 | 3.60 | 7.58 | 2.53 |
| 3160 | Tc–Pt | 2.58 | 2.5 | 3.75 | 8.04 | 2.68 |
| 2810 | Gd–Gd | 3.73 | 1.3 | 4.70 | 0.78 | 0.78 |
| 2460 | Gd–Pt | 3.03 | 2.8 | 4.35 | 14.73 | 1.23 |
| 2810 | Gd–Pt | 3.03 | 2.8 | 4.30 | 13.81 | 1.15 |
| 3160 | Gd–Pt | 2.88 | 2.6 | 4.30 | 13.54 | 1.13 |
| 2460 | Pt–Pt | 2.68 | 2.8 | 3.85 | 8.82 | 8.82 |
| 2810 | Pt–Pt | 2.68 | 2.6 | 3.80 | 8.32 | 8.32 |
| 3160 | Pt–Pt | 2.68 | 2.5 | 3.75 | 7.98 | 7.98 |

## Diffusion

The mean squared displacement of Tc, in Å²:

| Time (ps) | 2460 K | 2810 K | 3160 K |
| --- | --- | --- | --- |
| 0.1 | 0.33 | 0.37 | 0.43 |
| 0.2 | 0.58 | 0.69 | 0.84 |
| 0.3 | 0.82 | 1.01 | 1.27 |
| 0.4 | 1.05 | 1.32 | 1.69 |
| 0.7 | 1.72 | 2.26 | 2.99 |
| 1.2 | 2.79 | 3.78 | 5.11 |
| 1.9 | 4.28 | 5.84 | 8.00 |
| 3.1 | 6.82 | 9.44 | 12.87 |
| 5.0 | 11.00 | 14.99 | 20.07 |
| 7.5 | 16.75 | 22.38 | 29.99 |
| 10.0 | 22.75 | 29.53 | 39.69 |
| 12.5 | 28.57 | 36.69 | 49.92 |
| 15.0 | 34.81 | 43.98 | 59.97 |
| 17.5 | 40.39 | 50.78 | 70.15 |
| 20.0 | 46.22 | 57.30 | 79.66 |

The mean squared displacement of Gd, in Å²:

| Time (ps) | 2460 K | 2810 K | 3160 K |
| --- | --- | --- | --- |
| 0.1 | 0.28 | 0.31 | 0.36 |
| 0.2 | 0.55 | 0.64 | 0.77 |
| 0.3 | 0.71 | 0.85 | 1.06 |
| 0.4 | 0.90 | 1.08 | 1.38 |
| 0.7 | 1.41 | 1.77 | 2.35 |
| 1.2 | 2.23 | 2.87 | 3.97 |
| 1.9 | 3.41 | 4.29 | 6.18 |
| 3.1 | 5.37 | 6.64 | 9.94 |
| 5.0 | 8.38 | 10.50 | 15.81 |
| 7.5 | 12.39 | 15.43 | 22.41 |
| 10.0 | 16.35 | 20.14 | 28.28 |
| 12.5 | 20.92 | 24.11 | 34.39 |
| 15.0 | 25.12 | 29.02 | 40.86 |
| 17.5 | 29.74 | 34.45 | 47.15 |
| 20.0 | 34.83 | 40.30 | 53.87 |

The mean squared displacement of Pt, in Å²:

| Time (ps) | 2460 K | 2810 K | 3160 K |
| --- | --- | --- | --- |
| 0.1 | 0.22 | 0.25 | 0.29 |
| 0.2 | 0.52 | 0.60 | 0.71 |
| 0.3 | 0.79 | 0.92 | 1.12 |
| 0.4 | 1.03 | 1.23 | 1.53 |
| 0.7 | 1.71 | 2.13 | 2.75 |
| 1.2 | 2.82 | 3.60 | 4.80 |
| 1.9 | 4.33 | 5.60 | 7.62 |
| 3.1 | 6.90 | 9.02 | 12.47 |
| 5.0 | 10.97 | 14.31 | 19.95 |
| 7.5 | 16.73 | 21.70 | 30.44 |
| 10.0 | 22.49 | 28.47 | 40.78 |
| 12.5 | 28.47 | 35.40 | 51.11 |
| 15.0 | 34.26 | 42.72 | 62.27 |
| 17.5 | 39.94 | 49.72 | 73.05 |
| 20.0 | 45.65 | 56.25 | 84.29 |

D is a sixth of the slope between a tenth and four tenths of the run, with an error from resampling the atoms. The table has it in 10⁻⁵ cm²/s, which is a tenth of an Å²/ps.

| Element | 2460 K | 2810 K | 3160 K |
| --- | --- | --- | --- |
| Tc | 3.92 ± 0.28 | 4.71 ± 0.31 | 6.63 ± 0.51 |
| Gd | 2.92 ± 0.39 | 3.24 ± 0.62 | 4.19 ± 0.69 |
| Pt | 3.85 ± 0.17 | 4.66 ± 0.21 | 7.12 ± 0.32 |

## Viscosity

The viscosity is V/kT times the integral of a shear stress's correlation with itself. Five independent shear stresses were followed, each in two halves of the run, and the error is the standard error of those ten. The table has the integral in mPa s against its upper limit.

| Limit (ps) | 2460 K | 2810 K | 3160 K |
| --- | --- | --- | --- |
| 0.2 | 3.96 ± 0.13 | 3.28 ± 0.17 | 2.97 ± 0.13 |
| 0.4 | 4.65 ± 0.30 | 3.36 ± 0.25 | 3.20 ± 0.15 |
| 0.6 | 5.06 ± 0.39 | 3.47 ± 0.34 | 3.40 ± 0.24 |
| 0.8 | 5.24 ± 0.39 | 3.67 ± 0.37 | 3.68 ± 0.24 |
| 1.0 | 5.41 ± 0.43 | 3.95 ± 0.40 | 3.75 ± 0.24 |
| 1.2 | 5.51 ± 0.59 | 4.07 ± 0.40 | 3.61 ± 0.34 |
| 1.4 | 5.68 ± 0.67 | 4.15 ± 0.44 | 3.65 ± 0.44 |
| 1.6 | 5.97 ± 0.78 | 4.24 ± 0.49 | 3.67 ± 0.44 |
| 1.8 | 6.05 ± 0.92 | 4.39 ± 0.57 | 3.73 ± 0.49 |
| 2.0 | 6.29 ± 0.91 | 4.42 ± 0.63 | 3.77 ± 0.56 |
| 2.2 | 6.39 ± 0.95 | 4.57 ± 0.65 | 3.67 ± 0.67 |
| 2.4 | 6.27 ± 1.06 | 4.56 ± 0.69 | 3.66 ± 0.69 |
| 2.6 | 5.97 ± 1.11 | 4.62 ± 0.79 | 3.65 ± 0.70 |
| 2.8 | 5.62 ± 1.15 | 4.41 ± 0.79 | 3.50 ± 0.74 |
| 3.0 | 5.17 ± 1.22 | 4.32 ± 0.72 | 3.52 ± 0.78 |
| 3.2 | 5.00 ± 1.25 | 4.36 ± 0.72 | 3.71 ± 0.74 |
| 3.4 | 4.53 ± 1.38 | 4.38 ± 0.76 | 3.74 ± 0.73 |
| 3.6 | 4.23 ± 1.48 | 4.45 ± 0.72 | 3.76 ± 0.74 |
| 3.8 | 4.30 ± 1.49 | 4.71 ± 0.79 | 3.90 ± 0.75 |
| 4.0 | 4.34 ± 1.56 | 4.87 ± 0.83 | 3.60 ± 0.82 |

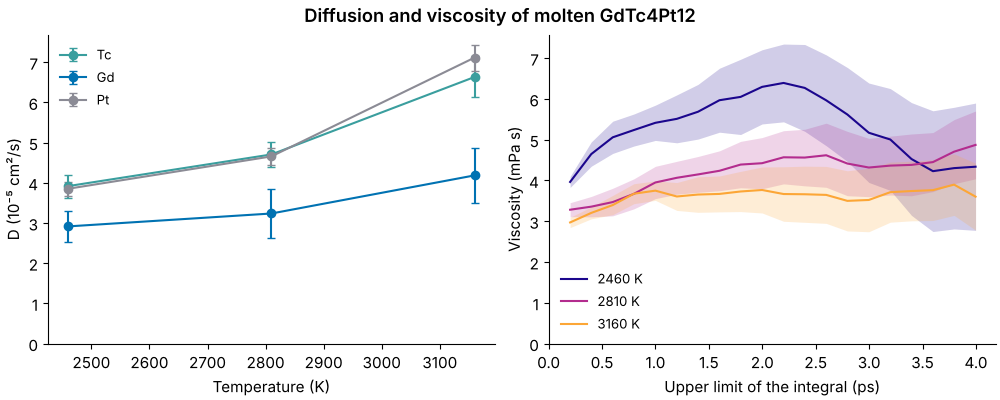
Each element's diffusion coefficient in molten GdTc4Pt12 against temperature (left), and the Green–Kubo integral of its shear stress with its standard error (right). Its noise grows with the limit, so a viscosity is read from the first stretch that rises by under 15%, if there is one, and leaves out any later drift.

Noise grows with the limit, so the value taken is the mean over the first stretch, from 0.6, 1, 1.4 or 2 ps to twice that, in which the integral rises by under 15%. Half that stretch's change is added to its error in quadrature. Failing such a stretch the last is used, and gives only a lower limit if the rise is larger than the error. At 2460 K it is 5.30 ± 0.51 mPa s, from 0.6 to 1.2 ps. At 2810 K it is 4.20 ± 0.54 mPa s, from 1 to 2 ps. At 3160 K it is 3.61 ± 0.29 mPa s, from 0.6 to 1.2 ps.
